# Powder patterns and thermal motion: Cs2SrRhCl7, polymorph S1

DFT here is VASP in r²SCAN+rVV10.

The nominal charges in Cs2SrRhCl7 are Cs +1, Sr +2, Rh +3 and Cl -1.

The phonons here are calculated in the learned interatomic potential that was used for the structure search.

A powder pattern is how a laboratory would recognise the phase. The lines' places follow from the cell by Bragg's law, λ = 2d sin θ, and their strengths from the structure factor F = Σ f·exp(−2π² g·U·g)·exp(2πi g·r), summed over the atoms. Here g is the reciprocal vector of length 1/d, r an atom's place, U its tensor of mean square displacements, and f its scattering strength. For X-rays f starts at the atomic number and falls with sin θ/λ, and for neutrons it's a fixed length, which doesn't grow with the atomic number. Both come from standard tables for neutral, natural atoms. The wavelength is set to λ = 1.5406 Å (copper Kα₁) throughout.

Polymorph S1's values are those of ordering S1 (P2_1, 22 atoms) alone. It stands for 100% of the weight at 300 K, which is its own and that of any other orderings that weren't calculated and are assigned to it. It is periodic, so disorder among the sites isn't included.

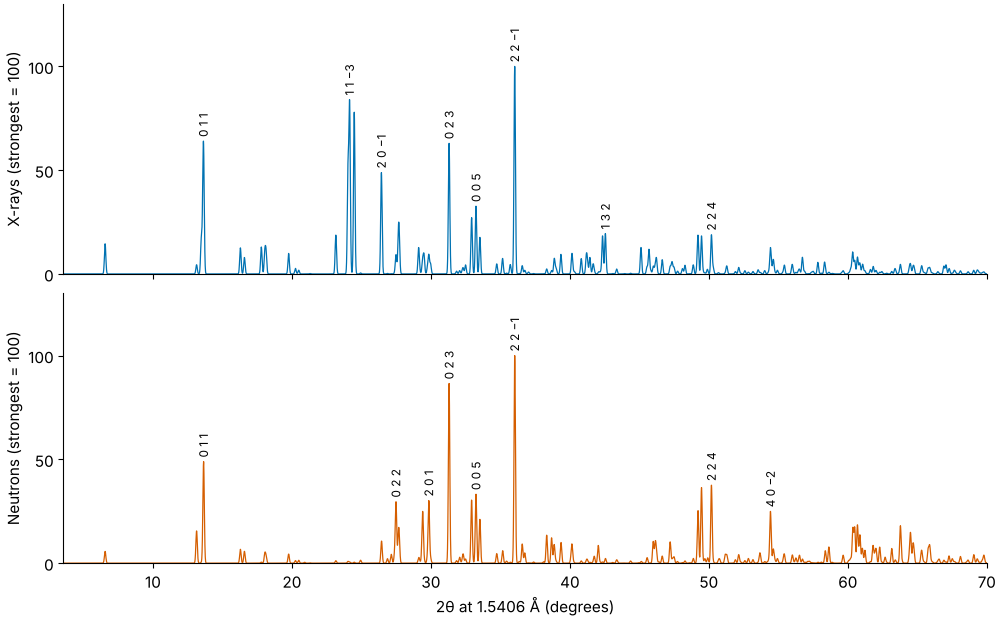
The calculated powder pattern of S1, for X-rays (top) and neutrons (bottom). Lines are given a full width of 0.12°, and some strong peaks are labelled, in the conventional cell of S1, by the reflection that adds the most at their top.

## Polymorph S1

DFT's static cell, in P2_1, has a = 6.731, b = 7.251 and c = 13.696 Å, with α = 90.0°, β = 104.0° and γ = 90.0°. The thermal strain comes from the learned potential's phonons in twelve strained cells. To first order it is the elastic compliance times Σ E·γ/V, where E is a mode's energy with its zero-point part, γ its Grüneisen tensor and V the volume. At 300 K that gives 0.10%, 2.04% and 1.79% along a, b and c. The cell then has a = 6.738, b = 7.399 and c = 13.941 Å, with α = 90.0°, β = 105.0° and γ = 90.0°, which is 3.5% larger in volume. The fractional coordinates are left as DFT's.

### Thermal motion

An atom of mass m has U = Σ E·e·e*/(m·ω²), averaged over the mesh's wave vectors and summed over the branches, where E is a mode's energy with its zero-point part and e the atom's part of its eigenvector. These come from the learned potential's harmonic phonons, on a mesh of 12×10×6. A finite mesh misses a little of the longest waves' motion. At 300 K the distinct sites have the following, in Å², with B = 8π²U for the mean.

| Element and Wyckoff letter | x | y | z | Least U | Middle | Greatest | Mean U | B |
| --- | --- | --- | --- | --- | --- | --- | --- | --- |
| Cl a | 0.7383 | 0.2496 | 0.9757 | 0.0172 | 0.0214 | 0.0328 | 0.0238 | 1.88 |
| Cl a | 0.4006 | 0.4826 | 0.8040 | 0.0173 | 0.0204 | 0.0276 | 0.0218 | 1.72 |
| Cl a | 0.5469 | 0.2560 | 0.6219 | 0.0162 | 0.0272 | 0.0684 | 0.0373 | 2.94 |
| Cl a | 0.8925 | 0.4820 | 0.7985 | 0.0166 | 0.0212 | 0.0364 | 0.0247 | 1.95 |
| Cl a | 0.6026 | 0.5242 | 0.1998 | 0.0170 | 0.0206 | 0.0293 | 0.0223 | 1.76 |
| Cl a | 0.8919 | 0.0252 | 0.7944 | 0.0167 | 0.0215 | 0.0370 | 0.0250 | 1.98 |
| Cl a | 0.0117 | 0.5664 | 0.5258 | 0.0166 | 0.0705 | 0.1203 | 0.0691 | 5.46 |
| Sr a | 0.0858 | 0.2607 | 0.6632 | 0.0168 | 0.0190 | 0.0266 | 0.0208 | 1.64 |
| Rh a | 0.6458 | 0.2531 | 0.8003 | 0.0139 | 0.0166 | 0.0170 | 0.0158 | 1.25 |
| Cs a | 0.7462 | 0.7524 | 0.9896 | 0.0201 | 0.0235 | 0.0276 | 0.0237 | 1.87 |
| Cs a | 0.4467 | 0.2507 | 0.3743 | 0.0201 | 0.0256 | 0.0710 | 0.0389 | 3.07 |

| T (K) | Mean U of Cl | Mean U of Sr | Mean U of Rh | Mean U of Cs |
| --- | --- | --- | --- | --- |
| 0 | 0.0042 | 0.0024 | 0.0016 | 0.0026 |
| 100 | 0.0116 | 0.0073 | 0.0056 | 0.0107 |
| 200 | 0.0216 | 0.0140 | 0.0107 | 0.0210 |
| 300 | 0.0320 | 0.0208 | 0.0158 | 0.0313 |
| 400 | 0.0425 | 0.0277 | 0.0210 | 0.0417 |
| 600 | 0.0635 | 0.0414 | 0.0315 | 0.0625 |
| 900 | 0.0950 | 0.0621 | 0.0472 | 0.0937 |

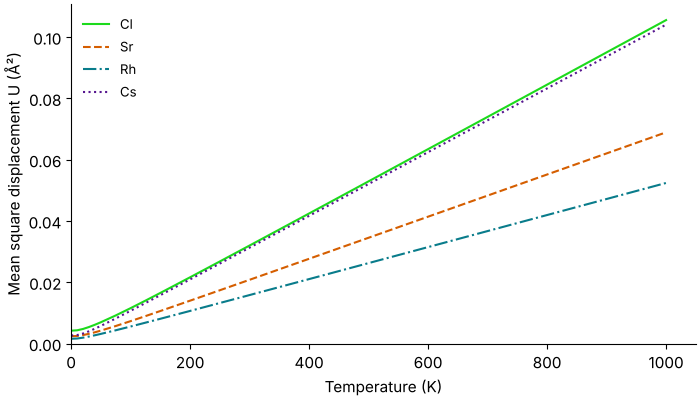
The harmonic mean square displacement along one direction in S1, averaged over directions and over each element's atoms. What remains at 0 K is zero-point motion.

### The strongest X-ray line, worked through

For 2 2 −1, d = 2.4907 Å, so 2θ = 36.03° and sin θ/λ = 0.2007 per Å. Each element's sum is over its atoms in the calculated cell of 22, and holds their phases and thermal factors.

| Element | f (electrons) | Sum, real part | Imaginary part |
| --- | --- | --- | --- |
| Cl | 11.97 | 9.727 | −0.689 |
| Sr | 29.97 | 1.839 | 0.249 |
| Rh | 36.05 | 1.899 | 0.074 |
| Cs | 43.85 | 3.548 | 0.068 |

Adding f times each sum gives |F| = 395.6 electrons. The line's strength is |F|² times the number of equivalent reflections, 4, times the Lorentz and polarisation factor (1 + cos²2θ)/(sin²θ·cos θ) = 18.2. Neutrons have the same form without the factor 1 + cos²2θ.

### Lines

From 2θ = 3.1° to 70°, 206 distinct reflections reach 1% of the strongest for X-rays or for neutrons. These are the 150 strongest. Reflections that overlap are listed apart.

| h k l | d (Å) | 2θ (°) | Equivalents | X-ray F (electrons) | X-ray strength (strongest = 100) | Neutron F (fm) | Neutron strength (strongest = 100) |
| --- | --- | --- | --- | --- | --- | --- | --- |
| 0 0 1 | 13.4647 | 6.56 | 2 | 37.4 | 14.9 | 9.1 | 6.2 |
| 0 0 2 | 6.7323 | 13.14 | 2 | 41.6 | 4.5 | 30.1 | 17.0 |
| 1 0 −1 | 6.5640 | 13.48 | 2 | 81.3 | 16.5 | 4.4 | 0.3 |
| 1 0 0 | 6.5079 | 13.60 | 2 | 92.7 | 21.1 | 7.4 | 1.0 |
| 0 1 1 | 6.4844 | 13.64 | 4 | 102.1 | 50.8 | 39.0 | 53.0 |
| 1 0 −2 | 5.4361 | 16.29 | 2 | 87.1 | 12.9 | 24.4 | 7.3 |
| 1 0 1 | 5.3418 | 16.58 | 2 | 70.5 | 8.1 | 23.0 | 6.3 |
| 0 1 2 | 4.9795 | 17.80 | 4 | 68.5 | 13.3 | 5.1 | 0.5 |
| 1 1 −1 | 4.9102 | 18.05 | 4 | 61.3 | 10.4 | 15.6 | 4.9 |
| 1 1 0 | 4.8866 | 18.14 | 4 | 60.8 | 10.1 | 13.0 | 3.3 |
| 0 0 3 | 4.4882 | 19.76 | 2 | 94.3 | 10.1 | 23.9 | 4.8 |
| 1 1 −2 | 4.3808 | 20.25 | 4 | 35.6 | 2.7 | 9.2 | 1.4 |
| 1 1 1 | 4.3310 | 20.49 | 4 | 29.6 | 1.9 | 9.8 | 1.5 |
| 0 1 3 | 3.8374 | 23.16 | 4 | 108.1 | 19.2 | 10.2 | 1.3 |
| 0 2 0 | 3.6994 | 24.04 | 2 | 257.9 | 50.5 | 12.5 | 0.9 |
| 1 1 −3 | 3.6819 | 24.15 | 4 | 233.3 | 81.9 | 7.0 | 0.6 |
| 1 1 2 | 3.6327 | 24.48 | 4 | 233.8 | 79.9 | 6.7 | 0.5 |
| 2 0 −1 | 3.3686 | 26.44 | 2 | 279.1 | 48.5 | 21.5 | 2.2 |
| 1 0 −4 | 3.3673 | 26.45 | 2 | 41.3 | 1.1 | 33.3 | 5.3 |
| 0 0 4 | 3.3662 | 26.46 | 2 | 32.4 | 0.7 | 29.6 | 4.2 |
| 1 0 3 | 3.3148 | 26.87 | 2 | 20.8 | 0.3 | 22.5 | 2.4 |
| 2 0 −2 | 3.2820 | 27.15 | 2 | 14.3 | 0.1 | 32.0 | 4.7 |
| 2 0 0 | 3.2539 | 27.39 | 2 | 26.2 | 0.4 | 30.5 | 4.2 |
| 0 2 2 | 3.2422 | 27.49 | 4 | 90.8 | 9.4 | 59.8 | 31.8 |
| 1 2 −1 | 3.2228 | 27.66 | 4 | 112.1 | 14.2 | 35.0 | 10.8 |
| 1 2 0 | 3.2161 | 27.72 | 4 | 119.4 | 16.1 | 36.2 | 11.5 |
| 1 1 −4 | 3.0648 | 29.11 | 4 | 101.7 | 10.5 | 13.2 | 1.4 |
| 1 2 −2 | 3.0584 | 29.18 | 4 | 42.0 | 1.8 | 12.0 | 1.1 |
| 1 2 1 | 3.0413 | 29.34 | 4 | 21.8 | 0.5 | 16.6 | 2.2 |
| 2 0 −3 | 3.0347 | 29.41 | 2 | 114.1 | 6.5 | 81.6 | 26.1 |
| 1 1 3 | 3.0251 | 29.50 | 4 | 95.3 | 9.0 | 14.7 | 1.7 |
| 2 1 −2 | 3.0001 | 29.76 | 4 | 55.5 | 3.0 | 19.7 | 3.0 |
| 2 0 1 | 2.9908 | 29.85 | 2 | 136.9 | 9.0 | 92.2 | 32.4 |
| 2 1 0 | 2.9786 | 29.98 | 4 | 71.6 | 4.9 | 18.2 | 2.5 |
| 0 2 3 | 2.8547 | 31.31 | 4 | 272.8 | 64.5 | 116.7 | 94.8 |
| 1 2 −3 | 2.7889 | 32.07 | 4 | 45.0 | 1.7 | 21.7 | 3.1 |
| 1 2 2 | 2.7673 | 32.32 | 4 | 55.0 | 2.4 | 25.8 | 4.4 |
| 1 0 −5 | 2.7533 | 32.49 | 2 | 105.6 | 4.5 | 25.9 | 2.2 |
| 2 0 −4 | 2.7181 | 32.93 | 2 | 242.2 | 22.8 | 97.5 | 30.1 |
| 1 0 4 | 2.7163 | 32.95 | 2 | 117.9 | 5.4 | 33.0 | 3.5 |
| 0 0 5 | 2.6929 | 33.24 | 2 | 296.6 | 33.5 | 108.2 | 36.4 |
| 2 0 2 | 2.6709 | 33.52 | 2 | 219.8 | 18.1 | 86.9 | 23.1 |
| 1 1 −5 | 2.5804 | 34.74 | 4 | 84.8 | 5.0 | 29.6 | 5.0 |
| 2 1 −4 | 2.5514 | 35.15 | 4 | 69.1 | 3.2 | 9.2 | 0.5 |
| 1 1 4 | 2.5499 | 35.17 | 4 | 82.7 | 4.6 | 33.1 | 6.1 |
| 2 1 2 | 2.5122 | 35.71 | 4 | 84.5 | 4.7 | 9.8 | 0.5 |
| 2 2 −1 | 2.4907 | 36.03 | 4 | 395.6 | 100.0 | 136.5 | 100.0 |
| 0 2 4 | 2.4897 | 36.04 | 4 | 61.4 | 2.4 | 41.7 | 9.3 |
| 2 2 −2 | 2.4551 | 36.57 | 4 | 81.4 | 4.1 | 44.0 | 10.1 |
| 2 2 0 | 2.4433 | 36.75 | 4 | 54.1 | 1.8 | 32.3 | 5.4 |
| 2 2 −3 | 2.3463 | 38.33 | 4 | 66.6 | 2.5 | 55.5 | 14.8 |
| 2 2 1 | 2.3258 | 38.68 | 4 | 55.8 | 1.7 | 53.2 | 13.4 |
| 0 3 2 | 2.3158 | 38.86 | 4 | 22.5 | 0.3 | 30.2 | 4.3 |
| 1 0 −6 | 2.3145 | 38.88 | 2 | 163.9 | 7.3 | 49.5 | 5.7 |
| 1 0 5 | 2.2876 | 39.36 | 2 | 189.5 | 9.4 | 63.7 | 9.3 |
| 2 1 −5 | 2.2856 | 39.39 | 4 | 24.8 | 0.3 | 21.0 | 2.0 |
| 0 0 6 | 2.2441 | 40.15 | 2 | 192.0 | 9.3 | 63.0 | 8.8 |
| 1 1 −6 | 2.2089 | 40.82 | 4 | 98.5 | 4.7 | 11.8 | 0.6 |
| 1 2 −5 | 2.2087 | 40.82 | 4 | 77.1 | 2.9 | 11.6 | 0.6 |
| 2 2 −4 | 2.1904 | 41.18 | 4 | 106.7 | 5.4 | 9.3 | 0.4 |
| 1 2 4 | 2.1895 | 41.20 | 4 | 75.9 | 2.7 | 9.2 | 0.4 |
| 1 1 5 | 2.1855 | 41.28 | 4 | 94.9 | 4.3 | 12.4 | 0.6 |
| 0 2 5 | 2.1772 | 41.44 | 4 | 131.7 | 8.1 | 10.7 | 0.5 |
| 2 2 2 | 2.1655 | 41.67 | 4 | 99.8 | 4.6 | 9.5 | 0.4 |
| 0 3 3 | 2.1615 | 41.76 | 4 | 50.7 | 1.2 | 29.4 | 3.5 |
| 0 1 6 | 2.1475 | 42.04 | 4 | 20.4 | 0.2 | 46.0 | 8.6 |
| 1 3 −3 | 2.1325 | 42.35 | 4 | 205.1 | 18.8 | 12.8 | 0.7 |
| 1 3 2 | 2.1228 | 42.55 | 4 | 201.4 | 17.9 | 9.1 | 0.3 |
| 2 0 −6 | 2.1224 | 42.56 | 2 | 96.5 | 2.1 | 32.9 | 2.2 |
| 2 0 4 | 2.0850 | 43.36 | 2 | 106.4 | 2.4 | 28.8 | 1.6 |
| 3 1 −4 | 2.0080 | 45.12 | 4 | 182.3 | 12.9 | 6.4 | 0.1 |
| 1 3 −4 | 1.9897 | 45.55 | 4 | 72.1 | 2.0 | 3.7 | 0.0 |
| 3 1 1 | 1.9840 | 45.69 | 4 | 179.2 | 12.1 | 3.7 | 0.0 |
| 2 3 −2 | 1.9716 | 45.99 | 4 | 87.0 | 2.8 | 55.4 | 10.7 |
| 2 3 0 | 1.9655 | 46.15 | 4 | 101.1 | 3.8 | 54.4 | 10.2 |
| 1 2 −6 | 1.9621 | 46.23 | 4 | 137.9 | 7.0 | 38.4 | 5.1 |
| 1 2 5 | 1.9456 | 46.65 | 4 | 140.1 | 7.0 | 33.2 | 3.7 |
| 0 0 7 | 1.9235 | 47.21 | 2 | 135.4 | 3.2 | 76.8 | 9.8 |
| 0 2 6 | 1.9187 | 47.34 | 4 | 117.1 | 4.8 | 9.1 | 0.3 |
| 3 2 −2 | 1.9170 | 47.39 | 4 | 64.7 | 1.4 | 24.4 | 2.0 |
| 3 2 −1 | 1.9127 | 47.50 | 4 | 84.4 | 2.5 | 30.8 | 3.1 |
| 3 1 −5 | 1.8902 | 48.10 | 4 | 88.8 | 2.6 | 9.5 | 0.3 |
| 2 0 −7 | 1.8835 | 48.28 | 2 | 140.5 | 3.3 | 23.1 | 0.9 |
| 0 1 7 | 1.8616 | 48.88 | 4 | 94.0 | 2.9 | 25.7 | 2.1 |
| 2 0 5 | 1.8521 | 49.15 | 2 | 120.7 | 2.3 | 21.9 | 0.7 |
| 0 4 0 | 1.8497 | 49.22 | 2 | 338.2 | 18.2 | 133.0 | 27.4 |
| 2 2 −6 | 1.8409 | 49.47 | 4 | 244.0 | 18.7 | 113.9 | 39.8 |
| 0 4 1 | 1.8325 | 49.71 | 4 | 41.5 | 0.5 | 27.8 | 2.4 |
| 2 1 −7 | 1.8253 | 49.92 | 4 | 7.6 | 0.0 | 27.2 | 2.2 |
| 2 2 4 | 1.8164 | 50.19 | 4 | 250.0 | 19.0 | 116.3 | 40.5 |
| 2 3 2 | 1.8119 | 50.32 | 4 | 85.9 | 2.2 | 5.3 | 0.1 |
| 2 1 5 | 1.7967 | 50.77 | 4 | 8.6 | 0.0 | 25.4 | 1.9 |
| 0 4 2 | 1.7836 | 51.17 | 4 | 36.0 | 0.4 | 38.0 | 4.2 |
| 1 4 −1 | 1.7804 | 51.27 | 4 | 73.1 | 1.5 | 24.8 | 1.8 |
| 1 4 0 | 1.7792 | 51.31 | 4 | 80.4 | 1.9 | 27.4 | 2.2 |
| 3 1 −6 | 1.7600 | 51.91 | 4 | 64.8 | 1.2 | 25.1 | 1.8 |
| 1 2 −7 | 1.7527 | 52.14 | 4 | 101.5 | 2.9 | 38.3 | 4.1 |
| 3 1 3 | 1.7312 | 52.84 | 4 | 56.8 | 0.9 | 29.6 | 2.4 |
| 2 3 −5 | 1.7212 | 53.17 | 4 | 67.2 | 1.2 | 26.1 | 1.9 |
| 0 4 3 | 1.7102 | 53.54 | 4 | 88.1 | 2.0 | 11.2 | 0.3 |
| 0 2 7 | 1.7066 | 53.66 | 4 | 9.6 | 0.0 | 38.6 | 4.0 |
| 2 3 3 | 1.7050 | 53.72 | 4 | 49.4 | 0.6 | 26.7 | 1.9 |
| 4 0 −2 | 1.6843 | 54.43 | 2 | 313.1 | 12.4 | 141.0 | 26.1 |
| 1 1 7 | 1.6817 | 54.52 | 4 | 83.8 | 1.8 | 12.3 | 0.4 |
| 2 2 −7 | 1.6785 | 54.64 | 4 | 158.3 | 6.3 | 51.2 | 6.8 |
| 3 0 −7 | 1.6701 | 54.93 | 2 | 119.9 | 1.8 | 43.0 | 2.4 |
| 2 2 5 | 1.6561 | 55.44 | 4 | 126.7 | 3.9 | 37.0 | 3.5 |
| 3 0 4 | 1.6401 | 56.03 | 2 | 141.0 | 2.4 | 45.0 | 2.5 |
| 4 1 −3 | 1.6337 | 56.26 | 4 | 58.3 | 0.8 | 33.0 | 2.7 |
| 4 1 −1 | 1.6267 | 56.53 | 4 | 80.7 | 1.5 | 32.3 | 2.6 |
| 2 4 −1 | 1.6214 | 56.73 | 4 | 188.6 | 8.2 | 17.4 | 0.7 |
| 3 3 −4 | 1.5928 | 57.84 | 4 | 160.8 | 5.7 | 10.2 | 0.3 |
| 3 3 1 | 1.5808 | 58.32 | 4 | 160.8 | 5.6 | 9.3 | 0.2 |
| 2 4 −3 | 1.5794 | 58.38 | 4 | 49.8 | 0.5 | 52.3 | 6.4 |
| 2 4 1 | 1.5732 | 58.64 | 4 | 63.8 | 0.9 | 60.5 | 8.5 |
| 1 0 −9 | 1.5483 | 59.67 | 2 | 105.8 | 1.1 | 49.7 | 2.8 |
| 4 2 −2 | 1.5329 | 60.33 | 4 | 154.8 | 4.8 | 7.2 | 0.1 |
| 2 2 −8 | 1.5324 | 60.35 | 4 | 104.3 | 2.2 | 61.1 | 8.3 |
| 0 2 8 | 1.5320 | 60.37 | 4 | 115.6 | 2.7 | 66.7 | 9.9 |
| 2 4 −4 | 1.5292 | 60.49 | 4 | 165.3 | 5.4 | 88.1 | 17.3 |
| 0 4 5 | 1.5247 | 60.69 | 4 | 202.2 | 8.1 | 94.9 | 20.0 |
| 3 2 −7 | 1.5222 | 60.80 | 4 | 97.7 | 1.9 | 27.7 | 1.7 |
| 2 4 2 | 1.5207 | 60.87 | 4 | 152.2 | 4.6 | 80.1 | 14.2 |
| 2 0 −9 | 1.5167 | 61.05 | 2 | 120.3 | 1.4 | 76.6 | 6.4 |
| 1 1 −9 | 1.5155 | 61.10 | 4 | 111.2 | 2.4 | 13.9 | 0.4 |
| 2 2 6 | 1.5126 | 61.23 | 4 | 88.6 | 1.5 | 55.6 | 6.8 |
| 1 1 8 | 1.5037 | 61.63 | 4 | 102.9 | 2.0 | 16.1 | 0.6 |
| 4 2 −4 | 1.5000 | 61.80 | 4 | 47.2 | 0.4 | 49.1 | 5.2 |
| 3 2 4 | 1.4993 | 61.83 | 4 | 132.8 | 3.3 | 45.7 | 4.5 |
| 2 3 −7 | 1.4969 | 61.94 | 4 | 15.5 | 0.0 | 40.2 | 3.5 |
| 2 0 7 | 1.4948 | 62.04 | 2 | 113.3 | 1.2 | 70.4 | 5.3 |
| 4 2 0 | 1.4893 | 62.29 | 4 | 67.3 | 0.8 | 63.1 | 8.5 |
| 2 3 5 | 1.4810 | 62.68 | 4 | 13.9 | 0.0 | 38.5 | 3.1 |
| 0 5 1 | 1.4709 | 63.16 | 4 | 82.6 | 1.2 | 60.9 | 7.7 |
| 0 1 9 | 1.4664 | 63.38 | 4 | 103.1 | 1.9 | 10.9 | 0.2 |
| 4 2 −5 | 1.4580 | 63.78 | 4 | 162.8 | 4.7 | 97.6 | 19.6 |
| 1 4 −6 | 1.4450 | 64.43 | 4 | 111.2 | 2.1 | 37.5 | 2.8 |
| 4 2 1 | 1.4433 | 64.51 | 4 | 142.6 | 3.5 | 83.1 | 14.0 |
| 4 0 −7 | 1.4398 | 64.69 | 2 | 182.2 | 2.9 | 93.2 | 8.8 |
| 1 4 5 | 1.4383 | 64.76 | 4 | 128.5 | 2.8 | 49.0 | 4.8 |
| 1 2 −9 | 1.4283 | 65.27 | 4 | 88.2 | 1.3 | 37.3 | 2.8 |
| 0 4 6 | 1.4273 | 65.32 | 4 | 129.3 | 2.8 | 46.9 | 4.4 |
| 1 2 8 | 1.4184 | 65.79 | 4 | 105.7 | 1.9 | 55.1 | 6.0 |
| 4 0 3 | 1.4164 | 65.89 | 2 | 187.3 | 2.9 | 94.4 | 8.8 |
| 1 5 −3 | 1.3973 | 66.91 | 4 | 141.2 | 3.2 | 2.2 | 0.0 |
| 1 5 2 | 1.3946 | 67.06 | 4 | 144.2 | 3.3 | 3.7 | 0.0 |
| 2 3 −8 | 1.3905 | 67.28 | 4 | 89.9 | 1.3 | 43.1 | 3.5 |
| 2 3 6 | 1.3756 | 68.11 | 4 | 93.5 | 1.3 | 40.4 | 3.1 |
| 4 0 −8 | 1.3590 | 69.05 | 2 | 150.6 | 1.7 | 62.8 | 3.6 |
| 0 0 10 | 1.3465 | 69.79 | 2 | 110.0 | 0.9 | 64.9 | 3.8 |

## Limits

As a test, six supercells were drawn from the harmonic phonons' own distribution of displacements, with zero-point motion. This is the rms force that the harmonic constants miss in them, as a share of the whole, at the first of 100, 300 and 600 K where it passes 40%. A large share need not shift an element's mean frequency much.

| T (K) | All atoms of S1 | Cl | Sr | Rh | Cs |
| --- | --- | --- | --- | --- | --- |
| 300 | 37% | 37% | 54% | 19% | 57% |
| 600 | 71% | 70% | 79% | 25% | 90% |

Texture, absorption, anomalous scattering and diffuse scattering are left out. Each ordering is periodic, so lines that come only from its order would be weaker, broader or absent in a disordered sample. Neutrons are strongly absorbed by natural Rh, and that absorption is left out. With the force constants interpolated between the supercell's own wave vectors, S1 has imaginary modes down to 0.04i THz, which are left out of any sum that meets them. They may be artefacts of that interpolation. In S1 71% of the rms force at 600 K isn't harmonic, so its values at that temperature and above are rough. For Cs in S1 57% of the rms force isn't harmonic at 300 K, so that element's motion is rough from there. No separate long-range electric term is added to the phonons, so the splitting of longitudinal from transverse optical modes is missing at Γ and rough near it.
